# Infrared spectrum and reflectivity: Si3Sn2Se9O, polymorph F2

The nominal charges in Si3Sn2Se9O are Si +4, Sn +4, Se -2 and O -2.

The state of this polymorph that was run is F2-1.

## The lines

A vibration absorbs infrared light if it moves charge. Its dipole p is the sum over the atoms of the Born charge times the mass-weighted eigenvector over the root of the mass. The modes are from r²SCAN+rVV10 and the Born charges from r²SCAN, both in our DFT code. A line's strength, averaged over directions, is 974.88 |p|² in km/mol of cells, with p in e/√amu. For the strongest, at 1005 cm⁻¹ (A), that is 974.88 × 2.99476 = 2919.5 km/mol, or 729.9 for each of the cell's 4 formula units.

| cm⁻¹ | µm | Symmetry | Strength (km/mol per formula unit) | Share of all (%) | Share along x, y, z (%) | Kinetic energy and motion |
| --- | --- | --- | --- | --- | --- | --- |
| 27.9 | 358.4 | B (⊥ b) | 0.0777 | 0.0 | 4 0 96 | Se 71%, Sn 17% |
| 28.8 | 347.8 | A (∥ b) | 0.0005 | 0.0 | 0 100 0 | Se 72%, Sn 21% |
| 33.9 | 295.1 | B (⊥ b) | 0.0469 | 0.0 | 3 0 97 | Se 78% |
| 37.7 | 265.4 | A (∥ b) | 0.0004 | 0.0 | 0 100 0 | Se 68%, Sn 22% |
| 38.0 | 263.3 | B (⊥ b) | 0.484 | 0.0 | 12 0 88 | Se 84% |
| 40.1 | 249.4 | B (⊥ b) | 0.180 | 0.0 | 91 0 9 | Se 81% |
| 41.7 | 240.0 | A (∥ b) | 0.0002 | 0.0 | 0 100 0 | Se 81%, Sn 15% |
| 44.2 | 226.3 | B (⊥ b) | 0.0793 | 0.0 | 2 0 98 | Se 78% |
| 45.4 | 220.2 | A (∥ b) | 0.0006 | 0.0 | 0 100 0 | Se 79%, Sn 17% |
| 45.9 | 217.8 | B (⊥ b) | 0.908 | 0.0 | 0 0 100 | Se 69%, Sn 26% |
| 47.5 | 210.3 | A (∥ b) | 0.0090 | 0.0 | 0 100 0 | Se 79%, Sn 16% |
| 48.1 | 208.1 | A (∥ b) | 0.0072 | 0.0 | 0 100 0 | Se 74%, Sn 22% |
| 48.4 | 206.5 | B (⊥ b) | 1.15 | 0.0 | 53 0 47 | Se 69%, Sn 27% |
| 51.2 | 195.2 | A (∥ b) | 0.0009 | 0.0 | 0 100 0 | Se 74%, Sn 20% |
| 51.8 | 193.0 | A (∥ b) | 0.0225 | 0.0 | 0 100 0 | Se 70%, Sn 27% |
| 52.2 | 191.4 | B (⊥ b) | 1.84 | 0.0 | 15 0 85 | Se 79%, Sn 16% |
| 53.9 | 185.7 | A (∥ b) | 0.0832 | 0.0 | 0 100 0 | Se 71%, Sn 24% |
| 54.3 | 184.1 | B (⊥ b) | 1.04 | 0.0 | 100 0 0 | Se 73%, Sn 21% |
| 54.9 | 182.1 | A (∥ b) | 0.121 | 0.0 | 0 100 0 | Se 73%, Sn 23% |
| 56.6 | 176.6 | B (⊥ b) | 3.50 | 0.1 | 94 0 6 | Se 81%, Sn 15% |
| 57.8 | 173.0 | A (∥ b) | 0.130 | 0.0 | 0 100 0 | Se 72%, Sn 26% |
| 57.9 | 172.7 | B (⊥ b) | 1.39 | 0.0 | 0 0 100 | Se 74%, Sn 22% |
| 59.1 | 169.2 | B (⊥ b) | 1.77 | 0.0 | 40 0 60 | Se 84% |
| 59.4 | 168.4 | B (⊥ b) | 1.98 | 0.0 | 33 0 67 | Se 84% |
| 60.1 | 166.5 | A (∥ b) | 0.122 | 0.0 | 0 100 0 | Se 87% |
| 61.3 | 163.1 | B (⊥ b) | 0.782 | 0.0 | 8 0 92 | Se 77%, Sn 20% |
| 61.6 | 162.3 | A (∥ b) | 0.0616 | 0.0 | 0 100 0 | Se 78%, Sn 19% |
| 61.8 | 161.7 | A (∥ b) | 0.287 | 0.0 | 0 100 0 | Se 76%, Sn 22% |
| 63.4 | 157.8 | A (∥ b) | 0.0360 | 0.0 | 0 100 0 | Se 80%, Sn 15% |
| 63.4 | 157.6 | B (⊥ b) | 4.48 | 0.1 | 16 0 84 | Se 77%, Sn 21% |
| 64.4 | 155.2 | B (⊥ b) | 1.07 | 0.0 | 50 0 50 | Se 67%, Sn 29% |
| 65.2 | 153.3 | A (∥ b) | 0.0482 | 0.0 | 0 100 0 | Se 73%, Sn 23% |
| 66.0 | 151.5 | B (⊥ b) | 6.49 | 0.1 | 99 0 1 | Se 79%, Sn 18% |
| 67.3 | 148.5 | A (∥ b) | 0.489 | 0.0 | 0 100 0 | Se 86% |
| 68.5 | 146.1 | B (⊥ b) | 2.47 | 0.0 | 6 0 94 | Se 78%, Sn 17% |
| 69.1 | 144.7 | B (⊥ b) | 3.31 | 0.1 | 61 0 39 | Se 79%, Sn 17% |
| 70.5 | 141.8 | A (∥ b) | 0.236 | 0.0 | 0 100 0 | Se 82% |
| 70.9 | 141.1 | B (⊥ b) | 0.0642 | 0.0 | 14 0 86 | Se 67%, Sn 30% |
| 71.6 | 139.6 | A (∥ b) | 0.507 | 0.0 | 0 100 0 | Se 76%, Sn 22%; bends Si₅Se₁₆ groups |
| 72.5 | 137.9 | A (∥ b) | 0.776 | 0.0 | 0 100 0 | Se 77%, Sn 20% |
| 73.6 | 135.9 | A (∥ b) | 0.0416 | 0.0 | 0 100 0 | Se 74%, Sn 23% |
| 74.0 | 135.2 | B (⊥ b) | 4.02 | 0.1 | 25 0 75 | Se 85% |
| 75.6 | 132.2 | B (⊥ b) | 0.621 | 0.0 | 100 0 0 | Se 90% |
| 76.1 | 131.5 | A (∥ b) | 0.406 | 0.0 | 0 100 0 | Se 78%, Sn 18% |
| 77.0 | 129.9 | B (⊥ b) | 0.814 | 0.0 | 39 0 61 | Se 81%, Sn 15%; bends Si₅Se₁₆ groups |
| 77.4 | 129.1 | A (∥ b) | 1.09 | 0.0 | 0 100 0 | Se 82%, Sn 17% |
| 79.0 | 126.5 | B (⊥ b) | 0.634 | 0.0 | 96 0 4 | Se 85% |
| 79.6 | 125.6 | A (∥ b) | 12.5 | 0.2 | 0 100 0 | Se 75%, Sn 22% |
| 81.0 | 123.4 | B (⊥ b) | 0.506 | 0.0 | 96 0 4 | Se 85% |
| 81.3 | 123.0 | B (⊥ b) | 2.12 | 0.0 | 24 0 76 | Se 87% |
| 82.5 | 121.3 | A (∥ b) | 18.7 | 0.3 | 0 100 0 | Se 77%, Sn 20% |
| 83.6 | 119.6 | A (∥ b) | 3.22 | 0.1 | 0 100 0 | Se 92% |
| 87.3 | 114.6 | B (⊥ b) | 0.369 | 0.0 | 96 0 4 | Se 82%; bends Si₅O₄Se₁₂ groups |
| 89.2 | 112.1 | B (⊥ b) | 0.190 | 0.0 | 97 0 3 | Se 83% |
| 89.7 | 111.5 | A (∥ b) | 8.19 | 0.1 | 0 100 0 | Se 88% |
| 91.5 | 109.3 | A (∥ b) | 33.0 | 0.6 | 0 100 0 | Se 82%, Sn 17% |
| 92.4 | 108.2 | B (⊥ b) | 1.52 | 0.0 | 92 0 8 | Se 80%; bends Si₅Se₁₆ groups |
| 92.9 | 107.6 | A (∥ b) | 0.0110 | 0.0 | 0 100 0 | Se 90%; bends Si₅Se₁₆ groups |
| 94.8 | 105.5 | B (⊥ b) | 0.992 | 0.0 | 23 0 77 | Se 77% |
| 98.7 | 101.3 | B (⊥ b) | 2.55 | 0.0 | 92 0 8 | Se 65%, Sn 21% |
| 99.7 | 100.3 | B (⊥ b) | 3.41 | 0.1 | 5 0 95 | Se 64%, Sn 24% |
| 102.1 | 97.9 | A (∥ b) | 50.7 | 0.8 | 0 100 0 | Se 77% |
| 103.0 | 97.1 | A (∥ b) | 6.58 | 0.1 | 0 100 0 | Se 81% |
| 106.3 | 94.1 | B (⊥ b) | 2.34 | 0.0 | 86 0 14 | Se 76% |
| 109.2 | 91.6 | A (∥ b) | 0.240 | 0.0 | 0 100 0 | Se 80% |
| 111.9 | 89.4 | A (∥ b) | 0.199 | 0.0 | 0 100 0 | Se 78%; bends Si₅Se₁₆ groups |
| 112.0 | 89.3 | B (⊥ b) | 11.5 | 0.2 | 23 0 77 | Se 69%, Sn 15% |
| 113.2 | 88.3 | B (⊥ b) | 5.47 | 0.1 | 91 0 9 | Se 67% |
| 114.2 | 87.5 | B (⊥ b) | 2.11 | 0.0 | 19 0 81 | Se 73% |
| 115.0 | 87.0 | A (∥ b) | 1.31 | 0.0 | 0 100 0 | Se 70%, Sn 21% |
| 117.5 | 85.1 | A (∥ b) | 0.123 | 0.0 | 0 100 0 | Se 78%; bends Si₅Se₁₆ groups |
| 117.6 | 85.0 | B (⊥ b) | 4.01 | 0.1 | 36 0 64 | Se 70%, Sn 20% |
| 120.3 | 83.2 | B (⊥ b) | 1.08 | 0.0 | 41 0 59 | Se 70%, Sn 18% |
| 120.9 | 82.7 | A (∥ b) | 0.158 | 0.0 | 0 100 0 | Se 72%, Sn 20%; bends Si₅Se₁₆ groups |
| 122.0 | 81.9 | A (∥ b) | 0.111 | 0.0 | 0 100 0 | Se 72%; bends Si₅O₄Se₁₂ groups |
| 123.2 | 81.2 | A (∥ b) | 0.0045 | 0.0 | 0 100 0 | Se 69%, Sn 19%; bends Si₅O₄Se₁₂ groups |
| 126.6 | 79.0 | B (⊥ b) | 6.92 | 0.1 | 84 0 16 | Se 76%; bends Si₅Se₁₆ groups |
| 128.5 | 77.8 | B (⊥ b) | 6.60 | 0.1 | 21 0 79 | Se 76%; bends Si₅Se₁₆ groups |
| 131.2 | 76.2 | A (∥ b) | 0.680 | 0.0 | 0 100 0 | Se 74%; bends Si₅O₄Se₁₂ groups |
| 137.3 | 72.8 | A (∥ b) | 5.22 | 0.1 | 0 100 0 | Se 82%; bends Si₅Se₁₆ groups |
| 141.8 | 70.5 | A (∥ b) | 0.0001 | 0.0 | 0 100 0 | Se 76%, Si 17%; bends Si₅Se₁₆ groups |
| 143.8 | 69.5 | B (⊥ b) | 1.35 | 0.0 | 23 0 77 | Se 81%; bends SiSe₄ groups |
| 145.0 | 69.0 | A (∥ b) | 1.67 | 0.0 | 0 100 0 | Se 62%, Si 21% |
| 148.2 | 67.5 | A (∥ b) | 3.45 | 0.1 | 0 100 0 | Se 72% |
| 152.3 | 65.7 | B (⊥ b) | 0.448 | 0.0 | 79 0 21 | Se 82%; bends Si₅Se₁₆ groups |
| 153.0 | 65.3 | B (⊥ b) | 1.69 | 0.0 | 32 0 68 | Se 84%; bends Si₅Se₁₆ groups |
| 161.6 | 61.9 | B (⊥ b) | 0.605 | 0.0 | 80 0 20 | Se 67%, Si 19%; bends Si₅O₄Se₁₂ groups |
| 164.3 | 60.8 | B (⊥ b) | 0.794 | 0.0 | 94 0 6 | Se 68%, Si 19%; bends Si₅O₄Se₁₂ groups |
| 169.5 | 59.0 | A (∥ b) | 1.52 | 0.0 | 0 100 0 | Se 85%; bends Si₅Se₁₆ groups |
| 175.0 | 57.1 | A (∥ b) | 0.0419 | 0.0 | 0 100 0 | Se 92%; bends Si₅O₄Se₁₂ groups |
| 176.8 | 56.5 | B (⊥ b) | 3.53 | 0.1 | 10 0 90 | Se 87% |
| 178.0 | 56.2 | A (∥ b) | 0.0174 | 0.0 | 0 100 0 | Se 81% |
| 183.7 | 54.4 | B (⊥ b) | 4.45 | 0.1 | 85 0 15 | Se 76%, O 17%; bends Si₅O₄Se₁₂ groups |
| 185.7 | 53.8 | A (∥ b) | 0.349 | 0.0 | 0 100 0 | Se 95% |
| 190.1 | 52.6 | B (⊥ b) | 2.21 | 0.0 | 19 0 81 | Se 92% |
| 193.1 | 51.8 | A (∥ b) | 4.57 | 0.1 | 0 100 0 | Se 97%; stretches Sn–Se |
| 193.8 | 51.6 | B (⊥ b) | 0.291 | 0.0 | 100 0 0 | Se 98%; stretches Sn–Se |
| 196.5 | 50.9 | A (∥ b) | 3.55 | 0.1 | 0 100 0 | Se 98%; stretches Sn–Se |
| 205.7 | 48.6 | A (∥ b) | 0.273 | 0.0 | 0 100 0 | Se 96%; stretches Si–Se symmetrically |
| 208.3 | 48.0 | B (⊥ b) | 23.5 | 0.4 | 57 0 43 | Se 44%, O 35%, Sn 18%; bends Si₅O₄Se₁₂ groups |
| 209.3 | 47.8 | B (⊥ b) | 10.4 | 0.2 | 54 0 46 | Se 73%, Sn 15% |
| 211.6 | 47.3 | A (∥ b) | 0.743 | 0.0 | 0 100 0 | Se 83% |
| 213.8 | 46.8 | B (⊥ b) | 12.7 | 0.2 | 85 0 15 | Se 79% |
| 213.8 | 46.8 | B (⊥ b) | 9.16 | 0.2 | 55 0 45 | Se 70% |
| 214.1 | 46.7 | A (∥ b) | 4.24 | 0.1 | 0 100 0 | Se 92%; stretches Si–Se |
| 216.0 | 46.3 | B (⊥ b) | 2.47 | 0.0 | 1 0 99 | Se 88%; stretches Si–Se |
| 216.1 | 46.3 | A (∥ b) | 69.2 | 1.2 | 0 100 0 | Se 66%, Sn 22%; stretches Sn–Se |
| 223.3 | 44.8 | B (⊥ b) | 8.24 | 0.1 | 9 0 91 | Se 73%, Sn 25%; stretches Sn–Se |
| 223.5 | 44.7 | A (∥ b) | 0.0007 | 0.0 | 0 100 0 | Se 88%; stretches Si–Se |
| 224.6 | 44.5 | B (⊥ b) | 16.7 | 0.3 | 48 0 52 | Se 61%, Sn 30%; stretches Sn–Se |
| 224.8 | 44.5 | A (∥ b) | 44.3 | 0.7 | 0 100 0 | Se 78%, Sn 21%; stretches Sn–Se |
| 225.8 | 44.3 | A (∥ b) | 22.2 | 0.4 | 0 100 0 | Se 76%, Sn 23%; stretches Sn–Se |
| 226.7 | 44.1 | B (⊥ b) | 16.4 | 0.3 | 15 0 85 | Se 73%, Sn 25%; stretches Sn–Se |
| 227.4 | 44.0 | A (∥ b) | 55.5 | 0.9 | 0 100 0 | Se 65%, Sn 32%; stretches Sn–Se |
| 228.6 | 43.7 | B (⊥ b) | 14.4 | 0.2 | 1 0 99 | Se 62%, Sn 29%; stretches Sn–Se |
| 229.0 | 43.7 | A (∥ b) | 1.27 | 0.0 | 0 100 0 | Se 70%, Sn 29%; stretches Sn–Se |
| 231.7 | 43.2 | B (⊥ b) | 0.393 | 0.0 | 6 0 94 | Se 67%, Sn 21%; stretches Sn–Se |
| 235.1 | 42.5 | B (⊥ b) | 74.0 | 1.2 | 99 0 1 | Se 60%, Sn 35%; stretches Sn–Se |
| 235.3 | 42.5 | A (∥ b) | 0.0582 | 0.0 | 0 100 0 | Se 64%, Sn 35%; stretches Sn–Se |
| 239.7 | 41.7 | B (⊥ b) | 31.5 | 0.5 | 73 0 27 | Se 59%, Sn 37%; stretches Sn–Se |
| 240.9 | 41.5 | A (∥ b) | 0.733 | 0.0 | 0 100 0 | Se 59%, Sn 40%; stretches Sn–Se |
| 241.7 | 41.4 | B (⊥ b) | 128 | 2.1 | 16 0 84 | Se 59%, Sn 30%; stretches Sn–Se |
| 242.7 | 41.2 | A (∥ b) | 0.509 | 0.0 | 0 100 0 | Se 58%, Sn 39%; stretches Sn–Se |
| 243.3 | 41.1 | A (∥ b) | 0.0133 | 0.0 | 0 100 0 | Se 58%, Sn 40%; stretches Sn–Se |
| 244.0 | 41.0 | B (⊥ b) | 91.2 | 1.5 | 79 0 21 | Se 59%, Sn 27%; stretches Sn–Se |
| 244.9 | 40.8 | A (∥ b) | 0.558 | 0.0 | 0 100 0 | Se 56%, Sn 39%; stretches Sn–Se |
| 246.2 | 40.6 | B (⊥ b) | 32.1 | 0.5 | 33 0 67 | Se 57%, Sn 38%; stretches Sn–Se |
| 246.9 | 40.5 | A (∥ b) | 5.00 | 0.1 | 0 100 0 | Se 58%, Sn 41%; stretches Sn–Se |
| 247.7 | 40.4 | B (⊥ b) | 16.0 | 0.3 | 2 0 98 | Se 59%, Sn 36%; stretches Sn–Se |
| 249.9 | 40.0 | B (⊥ b) | 9.32 | 0.2 | 1 0 99 | Se 59%, Sn 37%; stretches Sn–Se |
| 251.5 | 39.8 | A (∥ b) | 14.5 | 0.2 | 0 100 0 | Se 57%, Sn 29%; stretches Sn–Se |
| 253.4 | 39.5 | A (∥ b) | 20.7 | 0.3 | 0 100 0 | Se 55%, Sn 30%; stretches Sn–Se |
| 259.9 | 38.5 | B (⊥ b) | 32.4 | 0.5 | 61 0 39 | Se 50%, O 26%, Sn 17%; stretches Sn–Se |
| 261.0 | 38.3 | B (⊥ b) | 26.3 | 0.4 | 50 0 50 | Se 53%, O 20%, Sn 19%; stretches Sn–Se |
| 267.5 | 37.4 | A (∥ b) | 0.910 | 0.0 | 0 100 0 | O 49%, Se 39% |
| 325.5 | 30.7 | A (∥ b) | 0.996 | 0.0 | 0 100 0 | O 73%; bends Si₅O₄Se₁₂ groups |
| 329.1 | 30.4 | A (∥ b) | 11.0 | 0.2 | 0 100 0 | O 60%, Si 26% |
| 357.0 | 28.0 | B (⊥ b) | 7.90 | 0.1 | 24 0 76 | Si 49%, O 41% |
| 357.5 | 28.0 | A (∥ b) | 298 | 5.0 | 0 100 0 | Si 75%, Se 25%; stretches Si–Se out of phase |
| 362.6 | 27.6 | B (⊥ b) | 4.93 | 0.1 | 98 0 2 | O 46%, Si 45%; bends Si₅O₄Se₁₂ groups |
| 376.1 | 26.6 | B (⊥ b) | 35.7 | 0.6 | 74 0 26 | Si 78%, Se 21%; stretches Si–Se out of phase |
| 378.7 | 26.4 | B (⊥ b) | 33.1 | 0.6 | 30 0 70 | Si 79%, Se 21%; stretches Si–Se out of phase |
| 386.8 | 25.9 | A (∥ b) | 109 | 1.8 | 0 100 0 | Si 81%, Se 18%; stretches Si–Se |
| 386.9 | 25.8 | A (∥ b) | 126 | 2.1 | 0 100 0 | Si 80%, Se 18%; stretches Si–Se out of phase |
| 390.6 | 25.6 | A (∥ b) | 118 | 2.0 | 0 100 0 | O 63%, Si 31%; bends Si₅O₄Se₁₂ groups |
| 395.6 | 25.3 | B (⊥ b) | 7.54 | 0.1 | 81 0 19 | Si 81%, Se 18%; stretches Si–Se out of phase |
| 398.5 | 25.1 | A (∥ b) | 78.3 | 1.3 | 0 100 0 | Si 76%, Se 17%; stretches Si–Se out of phase |
| 407.1 | 24.6 | B (⊥ b) | 242 | 4.1 | 6 0 94 | Si 81%, Se 18%; stretches Si–Se out of phase |
| 411.7 | 24.3 | A (∥ b) | 49.6 | 0.8 | 0 100 0 | Si 80%; stretches Si–Se out of phase |
| 415.0 | 24.1 | B (⊥ b) | 179 | 3.0 | 95 0 5 | Si 82%, Se 18%; stretches Si–Se out of phase |
| 416.5 | 24.0 | B (⊥ b) | 132 | 2.2 | 82 0 18 | Si 79%; stretches Si–Se out of phase |
| 418.6 | 23.9 | A (∥ b) | 92.6 | 1.6 | 0 100 0 | Si 81%; stretches Si–Se out of phase |
| 422.1 | 23.7 | B (⊥ b) | 98.5 | 1.7 | 6 0 94 | Si 78%; stretches Si–Se out of phase |
| 434.0 | 23.0 | B (⊥ b) | 451 | 7.6 | 87 0 13 | Si 83%, Se 16%; stretches Si–Se out of phase |
| 434.2 | 23.0 | A (∥ b) | 0.0291 | 0.0 | 0 100 0 | Si 82%, Se 16%; stretches Si–Se out of phase |
| 436.4 | 22.9 | B (⊥ b) | 493 | 8.3 | 16 0 84 | Si 83%, Se 16%; stretches Si–Se out of phase |
| 438.8 | 22.8 | A (∥ b) | 3.97 | 0.1 | 0 100 0 | Si 84%, Se 15%; stretches Si–Se |
| 444.0 | 22.5 | A (∥ b) | 0.197 | 0.0 | 0 100 0 | Si 83%, Se 16%; stretches Si–Se out of phase |
| 445.6 | 22.4 | A (∥ b) | 1.68 | 0.0 | 0 100 0 | Si 83%, Se 16%; stretches Si–Se out of phase |
| 446.2 | 22.4 | B (⊥ b) | 44.1 | 0.7 | 79 0 21 | Si 83%, Se 16%; stretches Si–Se out of phase |
| 450.1 | 22.2 | B (⊥ b) | 68.0 | 1.1 | 15 0 85 | Si 84%, Se 16%; stretches Si–Se out of phase |
| 450.9 | 22.2 | A (∥ b) | 1.56 | 0.0 | 0 100 0 | Si 83%, Se 16%; stretches Si–Se |
| 453.3 | 22.1 | A (∥ b) | 0.0006 | 0.0 | 0 100 0 | Si 81%; stretches Si–Se out of phase |
| 455.9 | 21.9 | B (⊥ b) | 181 | 3.0 | 99 0 1 | Si 82%; stretches Si–Se out of phase |
| 456.0 | 21.9 | A (∥ b) | 11.7 | 0.2 | 0 100 0 | Si 83%; stretches Si–Se out of phase |
| 463.8 | 21.6 | B (⊥ b) | 128 | 2.1 | 14 0 86 | Si 82%; stretches Si–Se |
| 466.6 | 21.4 | A (∥ b) | 46.1 | 0.8 | 0 100 0 | Si 76%; stretches Si–Se out of phase |
| 470.3 | 21.3 | B (⊥ b) | 3.52 | 0.1 | 98 0 2 | Si 85%; stretches Si–Se |
| 473.3 | 21.1 | B (⊥ b) | 7.53 | 0.1 | 9 0 91 | Si 86%; stretches Si–Se |
| 516.9 | 19.3 | A (∥ b) | 0.0358 | 0.0 | 0 100 0 | Si 60%, O 38%; stretches Si–O symmetrically |
| 701.7 | 14.3 | A (∥ b) | 7.40 | 0.1 | 0 100 0 | Si 85%; stretches Si–O |
| 716.1 | 14.0 | B (⊥ b) | 19.6 | 0.3 | 46 0 54 | Si 81%, O 19%; stretches Si–O |
| 716.3 | 14.0 | B (⊥ b) | 19.6 | 0.3 | 53 0 47 | Si 80%, O 20%; stretches Si–O |
| 1005.0 | 10.0 | A (∥ b) | 730 | 12.2 | 0 100 0 | O 77%, Si 23%; stretches Si–O out of phase |
| 1009.3 | 9.9 | B (⊥ b) | 531 | 8.9 | 97 0 3 | O 77%, Si 23%; stretches Si–O out of phase |
| 1023.1 | 9.8 | B (⊥ b) | 530 | 8.9 | 4 0 96 | O 77%, Si 23%; stretches Si–O out of phase |
| 1100.8 | 9.1 | A (∥ b) | 1.83 | 0.0 | 0 100 0 | O 86%; stretches Si–O |

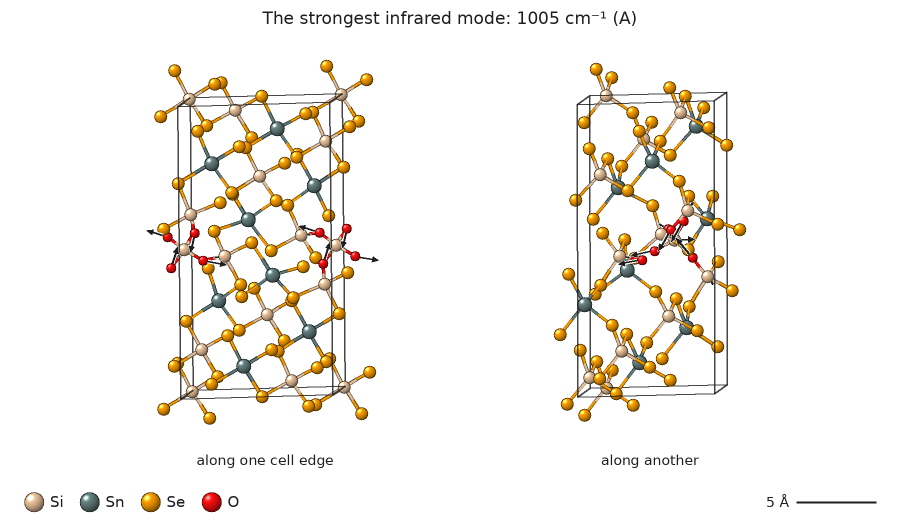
The strongest infrared mode of polymorph F2 of Si3Sn2Se9O, at 1005 cm⁻¹ (A). Its kinetic energy and motion: O 77%, Si 23%; stretches Si–O out of phase. The arrows give the atoms' displacements, much enlarged and seen along two edges of the cell. Those under 15% of the largest are left out.

## The spectrum

A line's oscillator tensor is S(αβ) = 4π(e²/4πε₀) p(α) p(β)/V, with e²/4πε₀ = 14.400 eV Å and V = 1606.03 Å³, times 521.47² to put it in cm⁻². With ε∞, from the permittivity's run, in the last row:

| cm⁻¹ | S xx | yy | zz | yz | xz | xy |
| --- | --- | --- | --- | --- | --- | --- |
| 27.9 | 0 | 0 | 9 | 0 | -2 | 0 |
| 28.8 | 0 | 0 | 0 | 0 | 0 | 0 |
| 33.9 | 0 | 0 | 6 | 0 | -1 | 0 |
| 37.7 | 0 | 0 | 0 | 0 | 0 | 0 |
| 38.0 | 7 | 0 | 54 | 0 | 20 | 0 |
| 40.1 | 21 | 0 | 2 | 0 | -7 | 0 |
| 41.7 | 0 | 0 | 0 | 0 | 0 | 0 |
| 44.2 | 0 | 0 | 10 | 0 | 2 | 0 |
| 45.4 | 0 | 0 | 0 | 0 | 0 | 0 |
| 45.9 | 0 | 0 | 114 | 0 | -7 | 0 |
| 47.5 | 0 | 1 | 0 | 0 | 0 | 0 |
| 48.1 | 0 | 1 | 0 | 0 | 0 | 0 |
| 48.4 | 77 | 0 | 67 | 0 | 72 | 0 |
| 51.2 | 0 | 0 | 0 | 0 | 0 | 0 |
| 51.8 | 0 | 3 | 0 | 0 | 0 | 0 |
| 52.2 | 36 | 0 | 196 | 0 | -84 | 0 |
| 53.9 | 0 | 10 | 0 | 0 | 0 | 0 |
| 54.3 | 131 | 0 | 0 | 0 | -5 | 0 |
| 54.9 | 0 | 15 | 0 | 0 | 0 | 0 |
| 56.6 | 414 | 0 | 26 | 0 | -104 | 0 |
| 57.8 | 0 | 16 | 0 | 0 | 0 | 0 |
| 57.9 | 1 | 0 | 175 | 0 | 10 | 0 |
| 59.1 | 88 | 0 | 134 | 0 | -109 | 0 |
| 59.4 | 83 | 0 | 166 | 0 | 118 | 0 |
| 60.1 | 0 | 15 | 0 | 0 | 0 | 0 |
| 61.3 | 8 | 0 | 91 | 0 | 26 | 0 |
| 61.6 | 0 | 8 | 0 | 0 | 0 | 0 |
| 61.8 | 0 | 36 | 0 | 0 | 0 | 0 |
| 63.4 | 0 | 5 | 0 | 0 | 0 | 0 |
| 63.4 | 88 | 0 | 475 | 0 | 204 | 0 |
| 64.4 | 67 | 0 | 67 | 0 | -67 | 0 |
| 65.2 | 0 | 6 | 0 | 0 | 0 | 0 |
| 66.0 | 808 | 0 | 8 | 0 | 80 | 0 |
| 67.3 | 0 | 62 | 0 | 0 | 0 | 0 |
| 68.5 | 20 | 0 | 290 | 0 | -76 | 0 |
| 69.1 | 253 | 0 | 164 | 0 | -203 | 0 |
| 70.5 | 0 | 30 | 0 | 0 | 0 | 0 |
| 70.9 | 1 | 0 | 7 | 0 | -3 | 0 |
| 71.6 | 0 | 64 | 0 | 0 | 0 | 0 |
| 72.5 | 0 | 98 | 0 | 0 | 0 | 0 |
| 73.6 | 0 | 5 | 0 | 0 | 0 | 0 |
| 74.0 | 128 | 0 | 377 | 0 | 220 | 0 |
| 75.6 | 78 | 0 | 0 | 0 | 0 | 0 |
| 76.1 | 0 | 51 | 0 | 0 | 0 | 0 |
| 77.0 | 40 | 0 | 62 | 0 | 50 | 0 |
| 77.4 | 0 | 137 | 0 | 0 | 0 | 0 |
| 79.0 | 77 | 0 | 3 | 0 | 16 | 0 |
| 79.6 | 0 | 1571 | 0 | 0 | 0 | 0 |
| 81.0 | 61 | 0 | 2 | 0 | 12 | 0 |
| 81.3 | 63 | 0 | 204 | 0 | -113 | 0 |
| 82.5 | 0 | 2355 | 0 | 0 | 0 | 0 |
| 83.6 | 0 | 405 | 0 | 0 | 0 | 0 |
| 87.3 | 45 | 0 | 2 | 0 | 9 | 0 |
| 89.2 | 23 | 0 | 1 | 0 | -4 | 0 |
| 89.7 | 0 | 1030 | 0 | 0 | 0 | 0 |
| 91.5 | 0 | 4146 | 0 | 0 | 0 | 0 |
| 92.4 | 176 | 0 | 15 | 0 | 52 | 0 |
| 92.9 | 0 | 1 | 0 | 0 | 0 | 0 |
| 94.8 | 29 | 0 | 96 | 0 | -53 | 0 |
| 98.7 | 295 | 0 | 26 | 0 | -87 | 0 |
| 99.7 | 20 | 0 | 410 | 0 | 90 | 0 |
| 102.1 | 0 | 6368 | 0 | 0 | 0 | 0 |
| 103.0 | 0 | 827 | 0 | 0 | 0 | 0 |
| 106.3 | 252 | 0 | 42 | 0 | 103 | 0 |
| 109.2 | 0 | 30 | 0 | 0 | 0 | 0 |
| 111.9 | 0 | 25 | 0 | 0 | 0 | 0 |
| 112.0 | 334 | 0 | 1118 | 0 | -611 | 0 |
| 113.2 | 626 | 0 | 62 | 0 | 197 | 0 |
| 114.2 | 50 | 0 | 215 | 0 | 104 | 0 |
| 115.0 | 0 | 165 | 0 | 0 | 0 | 0 |
| 117.5 | 0 | 15 | 0 | 0 | 0 | 0 |
| 117.6 | 181 | 0 | 324 | 0 | 242 | 0 |
| 120.3 | 56 | 0 | 80 | 0 | -67 | 0 |
| 120.9 | 0 | 20 | 0 | 0 | 0 | 0 |
| 122.0 | 0 | 14 | 0 | 0 | 0 | 0 |
| 123.2 | 0 | 1 | 0 | 0 | 0 | 0 |
| 126.6 | 731 | 0 | 140 | 0 | 320 | 0 |
| 128.5 | 172 | 0 | 658 | 0 | -336 | 0 |
| 131.2 | 0 | 86 | 0 | 0 | 0 | 0 |
| 137.3 | 0 | 657 | 0 | 0 | 0 | 0 |
| 141.8 | 0 | 0 | 0 | 0 | 0 | 0 |
| 143.8 | 39 | 0 | 131 | 0 | -71 | 0 |
| 145.0 | 0 | 209 | 0 | 0 | 0 | 0 |
| 148.2 | 0 | 434 | 0 | 0 | 0 | 0 |
| 152.3 | 45 | 0 | 12 | 0 | -23 | 0 |
| 153.0 | 68 | 0 | 145 | 0 | 99 | 0 |
| 161.6 | 61 | 0 | 15 | 0 | -30 | 0 |
| 164.3 | 94 | 0 | 6 | 0 | -23 | 0 |
| 169.5 | 0 | 191 | 0 | 0 | 0 | 0 |
| 175.0 | 0 | 5 | 0 | 0 | 0 | 0 |
| 176.8 | 45 | 0 | 399 | 0 | -134 | 0 |
| 178.0 | 0 | 2 | 0 | 0 | 0 | 0 |
| 183.7 | 477 | 0 | 83 | 0 | 198 | 0 |
| 185.7 | 0 | 44 | 0 | 0 | 0 | 0 |
| 190.1 | 52 | 0 | 226 | 0 | -109 | 0 |
| 193.1 | 0 | 575 | 0 | 0 | 0 | 0 |
| 193.8 | 36 | 0 | 0 | 0 | 2 | 0 |
| 196.5 | 0 | 446 | 0 | 0 | 0 | 0 |
| 205.7 | 0 | 34 | 0 | 0 | 0 | 0 |
| 208.3 | 1693 | 0 | 1261 | 0 | -1461 | 0 |
| 209.3 | 700 | 0 | 604 | 0 | 650 | 0 |
| 211.6 | 0 | 93 | 0 | 0 | 0 | 0 |
| 213.8 | 1359 | 0 | 233 | 0 | 562 | 0 |
| 213.8 | 637 | 0 | 515 | 0 | 573 | 0 |
| 214.1 | 0 | 533 | 0 | 0 | 0 | 0 |
| 216.0 | 3 | 0 | 308 | 0 | -31 | 0 |
| 216.1 | 0 | 8700 | 0 | 0 | 0 | 0 |
| 223.3 | 88 | 0 | 948 | 0 | 290 | 0 |
| 223.5 | 0 | 0 | 0 | 0 | 0 | 0 |
| 224.6 | 1003 | 0 | 1092 | 0 | -1047 | 0 |
| 224.8 | 0 | 5573 | 0 | 0 | 0 | 0 |
| 225.8 | 0 | 2796 | 0 | 0 | 0 | 0 |
| 226.7 | 309 | 0 | 1751 | 0 | 736 | 0 |
| 227.4 | 0 | 6971 | 0 | 0 | 0 | 0 |
| 228.6 | 18 | 0 | 1795 | 0 | -181 | 0 |
| 229.0 | 0 | 159 | 0 | 0 | 0 | 0 |
| 231.7 | 3 | 0 | 46 | 0 | 12 | 0 |
| 235.1 | 9171 | 0 | 131 | 0 | -1094 | 0 |
| 235.3 | 0 | 7 | 0 | 0 | 0 | 0 |
| 239.7 | 2901 | 0 | 1054 | 0 | 1749 | 0 |
| 240.9 | 0 | 92 | 0 | 0 | 0 | 0 |
| 241.7 | 2567 | 0 | 13499 | 0 | 5886 | 0 |
| 242.7 | 0 | 64 | 0 | 0 | 0 | 0 |
| 243.3 | 0 | 2 | 0 | 0 | 0 | 0 |
| 244.0 | 9094 | 0 | 2369 | 0 | -4642 | 0 |
| 244.9 | 0 | 70 | 0 | 0 | 0 | 0 |
| 246.2 | 1316 | 0 | 2714 | 0 | -1890 | 0 |
| 246.9 | 0 | 628 | 0 | 0 | 0 | 0 |
| 247.7 | 43 | 0 | 1969 | 0 | 291 | 0 |
| 249.9 | 13 | 0 | 1158 | 0 | 123 | 0 |
| 251.5 | 0 | 1824 | 0 | 0 | 0 | 0 |
| 253.4 | 0 | 2601 | 0 | 0 | 0 | 0 |
| 259.9 | 2476 | 0 | 1600 | 0 | -1990 | 0 |
| 261.0 | 1658 | 0 | 1647 | 0 | 1652 | 0 |
| 267.5 | 0 | 114 | 0 | 0 | 0 | 0 |
| 325.5 | 0 | 125 | 0 | 0 | 0 | 0 |
| 329.1 | 0 | 1383 | 0 | 0 | 0 | 0 |
| 357.0 | 240 | 0 | 753 | 0 | -425 | 0 |
| 357.5 | 0 | 37500 | 0 | 0 | 0 | 0 |
| 362.6 | 606 | 0 | 14 | 0 | 91 | 0 |
| 376.1 | 3321 | 0 | 1171 | 0 | 1972 | 0 |
| 378.7 | 1265 | 0 | 2901 | 0 | -1916 | 0 |
| 386.8 | 0 | 13758 | 0 | 0 | 0 | 0 |
| 386.9 | 0 | 15882 | 0 | 0 | 0 | 0 |
| 390.6 | 0 | 14813 | 0 | 0 | 0 | 0 |
| 395.6 | 769 | 0 | 178 | 0 | 371 | 0 |
| 398.5 | 0 | 9843 | 0 | 0 | 0 | 0 |
| 407.1 | 1800 | 0 | 28658 | 0 | 7181 | 0 |
| 411.7 | 0 | 6230 | 0 | 0 | 0 | 0 |
| 415.0 | 21342 | 0 | 1122 | 0 | -4894 | 0 |
| 416.5 | 13527 | 0 | 3056 | 0 | -6429 | 0 |
| 418.6 | 0 | 11638 | 0 | 0 | 0 | 0 |
| 422.1 | 687 | 0 | 11695 | 0 | 2834 | 0 |
| 434.0 | 49117 | 0 | 7627 | 0 | 19355 | 0 |
| 434.2 | 0 | 4 | 0 | 0 | 0 | 0 |
| 436.4 | 9635 | 0 | 52370 | 0 | -22463 | 0 |
| 438.8 | 0 | 500 | 0 | 0 | 0 | 0 |
| 444.0 | 0 | 25 | 0 | 0 | 0 | 0 |
| 445.6 | 0 | 211 | 0 | 0 | 0 | 0 |
| 446.2 | 4356 | 0 | 1186 | 0 | 2273 | 0 |
| 450.1 | 1290 | 0 | 7264 | 0 | -3061 | 0 |
| 450.9 | 0 | 196 | 0 | 0 | 0 | 0 |
| 453.3 | 0 | 0 | 0 | 0 | 0 | 0 |
| 455.9 | 22644 | 0 | 168 | 0 | -1948 | 0 |
| 456.0 | 0 | 1470 | 0 | 0 | 0 | 0 |
| 463.8 | 2225 | 0 | 13838 | 0 | 5548 | 0 |
| 466.6 | 0 | 5800 | 0 | 0 | 0 | 0 |
| 470.3 | 432 | 0 | 11 | 0 | -68 | 0 |
| 473.3 | 88 | 0 | 858 | 0 | -276 | 0 |
| 516.9 | 0 | 4 | 0 | 0 | 0 | 0 |
| 701.7 | 0 | 931 | 0 | 0 | 0 | 0 |
| 716.1 | 1136 | 0 | 1325 | 0 | -1227 | 0 |
| 716.3 | 1304 | 0 | 1164 | 0 | 1232 | 0 |
| 1005.0 | 0 | 91755 | 0 | 0 | 0 | 0 |
| 1009.3 | 64470 | 0 | 2304 | 0 | -12187 | 0 |
| 1023.1 | 2941 | 0 | 63669 | 0 | 13683 | 0 |
| 1100.8 | 0 | 230 | 0 | 0 | 0 | 0 |
| ε∞ | 6.130 | 6.212 | 6.221 | 0.000 | -0.053 | 0.000 |

Each line is a damped oscillator, which adds S/(ω₀² − ω² − iγω) to ε∞. A harmonic calculation gives no γ, so for drawing and tabulating the curves it is set to 3 cm⁻¹ plus 2% of ω₀, which is a setting and not a result. The peaks' heights rest on that, and their areas don't. With the complex index N = √ε, the reflectivity at normal incidence is |(N − 1)/(N + 1)|² and the absorption coefficient is 4πω Im N, with ω in cm⁻¹. Where a line is strong enough for its longitudinal frequency to lie well above it compared with the damping, the real part of the permittivity along its polarisation is negative over much of the range between the two, so light of that polarisation is strongly reflected there (a reststrahlen band), with a peak reflectivity that depends on the assumed damping. The permittivity has off-diagonal entries, which mix the polarisations, so these curves from its diagonal are approximate.

| cm⁻¹ | ε xx (real, imaginary) | ε yy (real, imaginary) | ε zz (real, imaginary) | Reflectivity along x, y, z (%) | Mean absorption (cm⁻¹) |
| --- | --- | --- | --- | --- | --- |
| 15 | 8.51, 0.02 | 9.97, 0.02 | 8.70, 0.02 | 24.0 26.9 24.4 | 0.636 |
| 30 | 8.72, 0.06 | 10.20, 0.06 | 8.93, 0.12 | 24.4 27.4 24.8 | 4.83 |
| 45 | 9.30, 0.30 | 10.71, 0.13 | 9.55, 0.88 | 25.6 28.3 26.2 | 39.6 |
| 60 | 8.36, 1.75 | 11.77, 0.52 | 8.71, 2.48 | 24.3 30.1 25.6 | 199 |
| 75 | 7.02, 1.06 | 15.15, 2.43 | 6.88, 1.43 | 20.8 35.3 20.7 | 246 |
| 90 | 7.79, 0.51 | 11.98, 10.68 | 7.85, 0.29 | 22.4 39.0 22.5 | 592 |
| 105 | 8.08, 0.74 | -1.39, 6.84 | 8.19, 0.60 | 23.1 40.9 23.3 | 1003 |
| 120 | 7.24, 0.70 | 4.98, 0.59 | 6.99, 0.85 | 21.1 14.7 20.6 | 212 |
| 135 | 7.13, 0.23 | 6.85, 0.79 | 7.15, 0.28 | 20.7 20.2 20.8 | 139 |
| 150 | 7.74, 0.17 | 6.63, 0.60 | 7.73, 0.21 | 22.2 19.5 22.2 | 117 |
| 165 | 7.98, 0.23 | 7.61, 0.23 | 8.06, 0.14 | 22.8 21.9 22.9 | 73.3 |
| 180 | 8.54, 0.34 | 8.28, 0.25 | 8.28, 0.35 | 24.0 23.5 23.5 | 122 |
| 195 | 8.95, 0.37 | 9.08, 0.98 | 8.88, 0.33 | 24.9 25.3 24.8 | 229 |
| 210 | 9.30, 2.32 | 11.78, 2.24 | 9.34, 1.74 | 26.5 30.7 26.2 | 869 |
| 225 | 10.12, 2.07 | 7.50, 8.83 | 10.10, 3.26 | 27.8 34.1 28.7 | 2130 |
| 240 | 7.66, 7.36 | 4.97, 1.20 | 10.89, 8.30 | 31.6 15.3 35.4 | 2682 |
| 255 | 4.50, 1.84 | 4.79, 1.95 | 3.89, 2.09 | 15.1 16.0 14.1 | 1466 |
| 270 | 4.76, 0.59 | 6.01, 0.33 | 4.85, 0.57 | 14.0 17.7 14.3 | 374 |
| 285 | 5.89, 0.21 | 6.82, 0.20 | 5.98, 0.21 | 17.4 19.9 17.6 | 149 |
| 300 | 6.46, 0.14 | 7.46, 0.21 | 6.56, 0.14 | 19.0 21.5 19.2 | 118 |
| 315 | 6.89, 0.13 | 8.22, 0.32 | 7.00, 0.13 | 20.1 23.3 20.4 | 138 |
| 330 | 7.29, 0.14 | 9.01, 0.94 | 7.41, 0.15 | 21.1 25.2 21.4 | 289 |
| 345 | 7.75, 0.20 | 11.29, 1.75 | 7.89, 0.21 | 22.2 29.7 22.6 | 482 |
| 360 | 8.33, 0.48 | 4.48, 8.73 | 8.35, 0.46 | 23.6 33.8 23.7 | 2707 |
| 375 | 8.86, 1.38 | 8.11, 2.60 | 9.27, 1.18 | 25.1 24.5 25.8 | 1374 |
| 390 | 9.37, 0.90 | 3.67, 9.90 | 10.00, 1.15 | 25.9 36.8 27.2 | 3568 |
| 405 | 11.88, 2.66 | 2.49, 3.01 | 11.64, 6.51 | 31.0 15.7 34.0 | 3639 |
| 420 | 7.23, 6.66 | 2.01, 3.26 | 8.51, 5.27 | 29.9 17.1 28.8 | 5204 |
| 435 | 4.21, 12.38 | 3.22, 0.72 | 6.79, 12.24 | 41.1 8.7 39.9 | 7657 |
| 450 | 2.79, 4.68 | 4.25, 0.59 | 1.36, 3.94 | 22.7 12.3 21.7 | 4675 |
| 465 | 0.79, 2.30 | 4.44, 1.19 | 1.91, 3.19 | 14.9 13.7 16.9 | 4162 |
| 480 | 2.61, 0.61 | 4.23, 0.30 | 2.67, 0.71 | 6.2 12.0 6.6 | 956 |
| 495 | 3.60, 0.29 | 4.67, 0.13 | 3.70, 0.30 | 9.7 13.5 10.1 | 377 |
| 510 | 4.15, 0.17 | 4.94, 0.08 | 4.26, 0.17 | 11.7 14.4 12.1 | 219 |
| 525 | 4.51, 0.12 | 5.12, 0.06 | 4.62, 0.12 | 13.0 15.0 13.3 | 149 |
| 540 | 4.77, 0.09 | 5.27, 0.05 | 4.87, 0.08 | 13.8 15.4 14.2 | 111 |
| 555 | 4.96, 0.07 | 5.38, 0.04 | 5.06, 0.07 | 14.5 15.8 14.8 | 87.2 |
| 570 | 5.12, 0.05 | 5.47, 0.03 | 5.21, 0.05 | 15.0 16.1 15.3 | 71.4 |
| 585 | 5.24, 0.04 | 5.55, 0.03 | 5.33, 0.04 | 15.4 16.3 15.7 | 60.4 |
| 600 | 5.34, 0.04 | 5.62, 0.02 | 5.43, 0.04 | 15.7 16.6 16.0 | 52.5 |
| 615 | 5.43, 0.03 | 5.69, 0.02 | 5.52, 0.03 | 15.9 16.7 16.2 | 46.8 |
| 630 | 5.50, 0.03 | 5.74, 0.02 | 5.59, 0.03 | 16.2 16.9 16.5 | 42.9 |
| 645 | 5.57, 0.03 | 5.79, 0.02 | 5.66, 0.03 | 16.4 17.0 16.7 | 40.7 |
| 660 | 5.63, 0.03 | 5.84, 0.02 | 5.72, 0.03 | 16.6 17.2 16.8 | 40.8 |
| 675 | 5.69, 0.03 | 5.89, 0.02 | 5.78, 0.03 | 16.8 17.3 17.0 | 45.6 |
| 690 | 5.76, 0.04 | 5.94, 0.04 | 5.84, 0.04 | 16.9 17.5 17.2 | 69.5 |
| 705 | 5.83, 0.09 | 5.91, 0.08 | 5.92, 0.09 | 17.2 17.4 17.4 | 161 |
| 720 | 5.70, 0.18 | 5.94, 0.03 | 5.78, 0.18 | 16.8 17.5 17.0 | 245 |
| 735 | 5.73, 0.05 | 5.98, 0.02 | 5.82, 0.05 | 16.9 17.6 17.1 | 75.3 |
| 750 | 5.80, 0.03 | 6.02, 0.02 | 5.88, 0.03 | 17.1 17.7 17.3 | 45.4 |
| 765 | 5.84, 0.02 | 6.05, 0.02 | 5.92, 0.02 | 17.2 17.8 17.4 | 37.6 |
| 780 | 5.88, 0.02 | 6.08, 0.02 | 5.96, 0.02 | 17.3 17.9 17.5 | 35.2 |
| 795 | 5.91, 0.02 | 6.11, 0.02 | 5.99, 0.02 | 17.4 18.0 17.6 | 35.1 |
| 810 | 5.95, 0.02 | 6.15, 0.02 | 6.02, 0.02 | 17.5 18.1 17.7 | 36.5 |
| 825 | 5.98, 0.02 | 6.18, 0.02 | 6.05, 0.02 | 17.6 18.2 17.8 | 39.2 |
| 840 | 6.01, 0.02 | 6.22, 0.02 | 6.08, 0.02 | 17.7 18.3 17.9 | 43.3 |
| 855 | 6.05, 0.02 | 6.26, 0.03 | 6.11, 0.02 | 17.8 18.4 18.0 | 49.2 |
| 870 | 6.08, 0.02 | 6.30, 0.03 | 6.15, 0.02 | 17.9 18.5 18.1 | 57.6 |
| 885 | 6.12, 0.03 | 6.35, 0.04 | 6.18, 0.02 | 18.0 18.7 18.2 | 69.6 |
| 900 | 6.17, 0.04 | 6.42, 0.05 | 6.22, 0.03 | 18.1 18.8 18.3 | 87.2 |
| 915 | 6.23, 0.05 | 6.50, 0.07 | 6.27, 0.04 | 18.3 19.0 18.4 | 114 |
| 930 | 6.30, 0.06 | 6.60, 0.09 | 6.33, 0.05 | 18.5 19.3 18.6 | 158 |
| 945 | 6.40, 0.09 | 6.75, 0.14 | 6.40, 0.07 | 18.8 19.7 18.8 | 234 |
| 960 | 6.55, 0.15 | 6.98, 0.25 | 6.50, 0.10 | 19.2 20.3 19.1 | 384 |
| 975 | 6.79, 0.29 | 7.36, 0.51 | 6.65, 0.16 | 19.8 21.3 19.5 | 745 |
| 990 | 7.18, 0.75 | 7.95, 1.48 | 6.90, 0.33 | 21.0 23.2 20.2 | 1921 |
| 1005 | 6.88, 2.47 | 6.02, 3.95 | 7.27, 0.88 | 21.9 22.9 21.3 | 5868 |
| 1020 | 4.60, 1.60 | 4.14, 1.47 | 6.64, 2.54 | 14.9 13.2 21.4 | 5152 |
| 1035 | 4.86, 0.53 | 4.73, 0.51 | 4.68, 1.32 | 14.3 13.9 14.6 | 2340 |
| 1050 | 5.19, 0.23 | 5.11, 0.25 | 5.05, 0.43 | 15.2 15.0 14.9 | 883 |
| 1065 | 5.38, 0.13 | 5.34, 0.14 | 5.35, 0.20 | 15.8 15.7 15.7 | 451 |
| 1080 | 5.51, 0.08 | 5.48, 0.10 | 5.52, 0.11 | 16.2 16.1 16.2 | 277 |
| 1095 | 5.59, 0.05 | 5.58, 0.07 | 5.63, 0.07 | 16.4 16.4 16.6 | 193 |
| 1110 | 5.65, 0.04 | 5.65, 0.05 | 5.71, 0.05 | 16.6 16.6 16.8 | 141 |
| 1125 | 5.70, 0.03 | 5.70, 0.04 | 5.76, 0.04 | 16.8 16.8 17.0 | 106 |
| 1140 | 5.73, 0.02 | 5.75, 0.03 | 5.81, 0.03 | 16.9 16.9 17.1 | 83.5 |
| 1155 | 5.77, 0.02 | 5.79, 0.02 | 5.84, 0.02 | 17.0 17.0 17.2 | 68.0 |
| 1170 | 5.79, 0.02 | 5.82, 0.02 | 5.87, 0.02 | 17.0 17.1 17.3 | 56.8 |
| 1185 | 5.81, 0.01 | 5.85, 0.02 | 5.90, 0.02 | 17.1 17.2 17.4 | 48.4 |
| 1200 | 5.83, 0.01 | 5.87, 0.01 | 5.92, 0.01 | 17.2 17.3 17.4 | 41.8 |
| 1215 | 5.85, 0.01 | 5.89, 0.01 | 5.93, 0.01 | 17.2 17.3 17.5 | 36.6 |
| 1230 | 5.86, 0.01 | 5.91, 0.01 | 5.95, 0.01 | 17.3 17.4 17.5 | 32.5 |
| 1245 | 5.88, 0.01 | 5.92, 0.01 | 5.96, 0.01 | 17.3 17.4 17.6 | 29.0 |
| 1260 | 5.89, 0.01 | 5.94, 0.01 | 5.98, 0.01 | 17.3 17.5 17.6 | 26.2 |
| 1275 | 5.90, 0.01 | 5.95, 0.01 | 5.99, 0.01 | 17.4 17.5 17.6 | 23.7 |

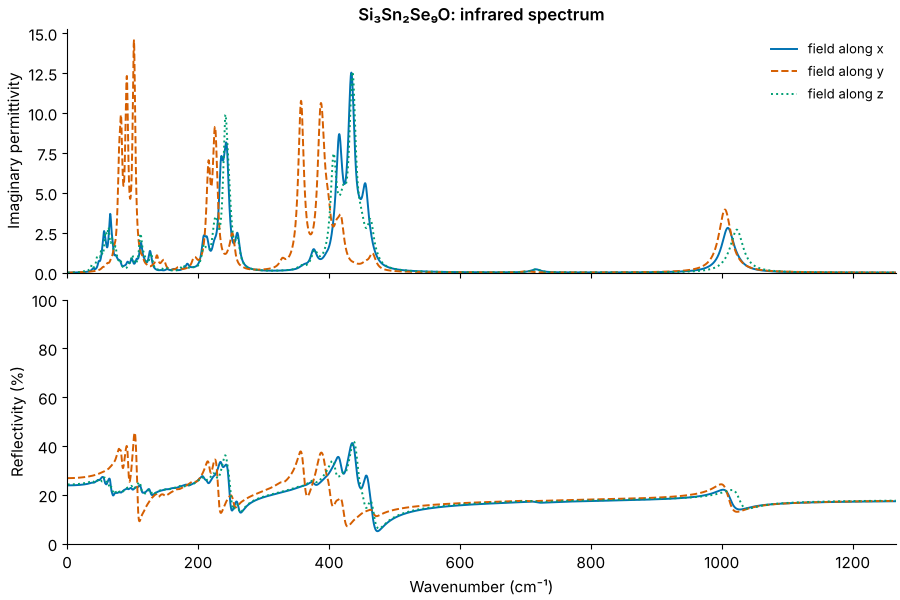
The imaginary permittivity (top) and the reflectivity at normal incidence (bottom) of polymorph F2 of Si3Sn2Se9O, for light polarised along each Cartesian axis. Each line has an assumed width of 3 cm⁻¹ plus 2% of its frequency.

Without damping, the widest bands of negative permittivity are 437–443 cm⁻¹ along x; 1005–1012 cm⁻¹ along y; 437–445 cm⁻¹ along z.

## Error bars

The whole strength is 5969 ± 6 km/mol per formula unit. Worked out again, it changes by 5.3 with the Born charges raised by the program's estimate of their error.

The error bars are numerical, and rounded up. They leave out the functional's own error, which is usually the larger, and all effects of temperature.

## Limits

Widths are assumed. Overtones, combinations, free carriers and the shifts that a powder's grains cause are left out.
